# The orderings of Cs6SrCaEuHg2PbCl18 on framework F3

The nominal charges in Cs6SrCaEuHg2PbCl18 are Cs +1, Sr +2, Ca +2, Eu +2, Hg +2, Pb +2 and Cl -1. This lists ways in which its elements can be arranged on one framework, each relaxed, atoms and cell together. These energies come from a learned interatomic potential, not from DFT, and are for static structures at zero pressure.

Framework F3 was taken from state S300. In its cell of 60 atoms, Ca, Sr, Eu, Hg and Pb share sites, which gives 1247400 arrangements. With the shared sites taken as alike it has space group Imm2, and 4 symmetry operations map the cell on itself. 1927 distinct ones were relaxed. A lattice cluster expansion proposed most of them, by importance sampling, but every energy is the potential's own.

The mean cell, in Å and degrees: a 10.743, b 10.948, c 17.959, α 72.3, β 72.6, γ 90.0
Its other atoms, in fractional coordinates:
Cs 0.000 0.506 0.001
Cs 0.999 0.993 0.000
Cs 0.165 0.164 0.664
Cs 0.498 0.993 0.001
Cs 0.331 0.827 0.338
Cs 0.332 0.340 0.333
Cs 0.501 0.505 0.001
Cs 0.832 0.339 0.330
Cs 0.668 0.168 0.662
Cs 0.668 0.669 0.667
Cs 0.831 0.823 0.337
Cs 0.163 0.665 0.671
Cl 0.430 0.196 0.140
Cl 0.570 0.336 0.860
Cl 0.888 0.916 0.666
Cl 0.882 0.419 0.667
Cl 0.772 0.754 0.000
Cl 0.793 0.245 0.002
Cl 0.241 0.517 0.518
Cl 0.095 0.326 0.808
Cl 0.354 0.084 0.831
Cl 0.313 0.582 0.836
Cl 0.812 0.082 0.832
Cl 0.854 0.584 0.835
Cl 0.757 0.484 0.483
Cl 0.909 0.679 0.180
Cl 0.206 0.247 0.999
Cl 0.227 0.753 0.001
Cl 0.125 0.084 0.335
Cl 0.105 0.583 0.334
Cl 0.575 0.805 0.850
Cl 0.422 0.654 0.153
Cl 0.685 0.419 0.163
Cl 0.645 0.915 0.169
Cl 0.145 0.419 0.167
Cl 0.186 0.912 0.168
Cl 0.089 0.860 0.817
Cl 0.239 0.965 0.522
Cl 0.559 0.579 0.334
Cl 0.543 0.089 0.334
Cl 0.452 0.421 0.668
Cl 0.448 0.915 0.664
Cl 0.900 0.133 0.196
Cl 0.759 0.035 0.479
Cl 0.975 0.749 0.498
Cl 0.024 0.252 0.501
Cl 0.524 0.752 0.497
Cl 0.474 0.249 0.503
The shared sites:
1 0.832 0.331 0.835
2 0.332 0.332 0.834
3 0.666 0.166 0.167
4 0.166 0.166 0.166
5 0.000 0.001 0.498
6 0.998 0.499 0.502
7 0.832 0.834 0.833
8 0.166 0.667 0.167
9 0.334 0.834 0.832
10 0.665 0.667 0.167
11 0.498 0.499 0.502
12 0.500 0.001 0.498

Each line gives the elements on the shared sites in that order, the space group before relaxing if it isn't P1, the number of arrangements that symmetry makes the same as this one, the relaxed volume in Å³/atom, and the energy in meV per atom above the lowest state of Cs6SrCaEuHg2PbCl18 that the search found. These are the 100 lowest of the 1927, in no order.

Eu Sr Sr Ca Hg Hg Pb Eu Pb Ca Hg Hg, ×4, 32.06, +3.5
Hg Hg Sr Ca Eu Pb Hg Ca Hg Sr Pb Eu, ×4, 31.66, +4.0
Ca Ca Sr Pb Eu Eu Hg Hg Hg Hg Sr Pb, ×4, 31.98, +3.9
Sr Sr Eu Pb Hg Hg Eu Pb Ca Ca Hg Hg, ×4, 32.07, +4.0
Ca Sr Ca Sr Eu Eu Hg Hg Hg Hg Pb Pb, ×4, 32.09, +2.6
Pb Eu Pb Hg Sr Hg Sr Hg Eu Hg Ca Ca, ×4, 31.73, +3.8
Hg Ca Hg Eu Sr Pb Hg Sr Ca Hg Pb Eu, ×4, 32.07, +3.3
Ca Sr Ca Eu Eu Sr Hg Hg Hg Hg Pb Pb, ×4, 32.10, +3.1
Ca Eu Sr Sr Ca Eu Hg Hg Hg Hg Pb Pb, ×4, 32.10, +3.9
Sr Eu Ca Sr Hg Hg Ca Pb Eu Pb Hg Hg, ×4, 32.07, +3.8
Ca Eu Hg Hg Pb Pb Sr Hg Ca Hg Sr Eu, ×4, 32.07, +3.3
Hg Hg Pb Eu Eu Sr Hg Sr Hg Ca Ca Pb, ×4, 32.03, +3.9
Hg Hg Pb Sr Eu Hg Sr Ca Ca Pb Hg Eu, ×4, 32.16, +3.8
Pb Pb Hg Hg Eu Ca Eu Hg Sr Hg Sr Ca, ×4, 31.71, +3.7
Hg Hg Hg Hg Eu Ca Ca Sr Eu Sr Pb Pb, ×4, 32.11, +3.9
Hg Hg Ca Sr Ca Eu Hg Eu Hg Pb Pb Sr, ×4, 31.75, +4.0
Ca Ca Sr Eu Eu Sr Hg Hg Hg Hg Pb Pb, ×4, 32.10, +3.1
Ca Ca Sr Sr Hg Pb Hg Eu Hg Eu Pb Hg, Cm, ×2, 31.81, +3.9
Pb Ca Ca Sr Pb Eu Hg Hg Hg Hg Eu Sr, ×4, 32.02, +3.7
Ca Sr Eu Ca Eu Sr Hg Hg Hg Hg Pb Pb, ×4, 32.12, +2.7
Ca Sr Hg Hg Pb Pb Eu Hg Ca Hg Sr Eu, ×4, 32.07, +3.3
Ca Ca Sr Sr Eu Eu Hg Hg Hg Hg Pb Pb, ×4, 32.07, +2.7
Sr Ca Sr Ca Eu Pb Hg Hg Hg Hg Pb Eu, ×4, 32.05, +3.8
Eu Ca Sr Sr Eu Ca Hg Hg Hg Hg Pb Pb, ×4, 32.11, +3.7
Eu Eu Ca Sr Hg Hg Ca Pb Sr Pb Hg Hg, ×4, 32.07, +3.8
Ca Eu Sr Ca Eu Sr Hg Hg Hg Hg Pb Pb, ×4, 32.11, +2.7
Hg Hg Sr Ca Pb Eu Hg Eu Hg Ca Sr Pb, ×4, 31.68, +3.7
Hg Hg Hg Hg Pb Pb Sr Ca Sr Ca Eu Eu, ×4, 32.08, +2.7
Ca Hg Eu Sr Ca Pb Sr Pb Hg Eu Hg Hg, ×4, 32.02, +3.2
Sr Ca Ca Sr Eu Eu Hg Hg Hg Hg Pb Pb, C2, ×2, 32.08, +2.4
Ca Sr Sr Eu Hg Hg Pb Eu Ca Pb Hg Hg, ×4, 31.67, +3.7
Hg Hg Ca Sr Pb Eu Hg Ca Hg Sr Pb Eu, ×4, 31.68, +3.8
Hg Hg Ca Eu Pb Pb Hg Sr Hg Sr Ca Eu, ×4, 32.05, +3.9
Hg Hg Ca Pb Sr Eu Hg Ca Hg Sr Pb Eu, ×4, 31.79, +3.7
Ca Sr Sr Eu Eu Ca Hg Hg Hg Hg Pb Pb, ×4, 32.12, +3.7
Eu Pb Ca Ca Sr Pb Hg Hg Hg Hg Eu Sr, ×4, 32.00, +3.9
Sr Pb Ca Eu Ca Hg Sr Hg Pb Hg Hg Eu, ×4, 32.12, +3.0
Hg Hg Eu Ca Sr Pb Hg Sr Hg Ca Pb Eu, ×4, 32.04, +3.2
Eu Sr Hg Ca Pb Pb Eu Ca Sr Hg Hg Hg, ×4, 31.79, +3.9
Ca Sr Pb Ca Sr Pb Hg Hg Hg Hg Eu Eu, ×4, 31.98, +3.9
Ca Sr Eu Eu Ca Sr Hg Hg Hg Hg Pb Pb, ×4, 32.12, +3.8
Ca Ca Eu Sr Sr Eu Hg Hg Hg Hg Pb Pb, ×4, 32.11, +3.2
Hg Hg Eu Ca Pb Pb Hg Sr Hg Ca Sr Eu, ×4, 32.04, +3.2
Hg Hg Sr Eu Ca Pb Hg Ca Hg Sr Pb Eu, ×4, 32.07, +3.8
Ca Sr Sr Pb Hg Hg Eu Pb Ca Eu Hg Hg, ×4, 31.68, +4.0
Pb Eu Hg Hg Hg Sr Pb Eu Ca Ca Sr Hg, ×4, 32.12, +3.7
Ca Sr Hg Hg Eu Eu Sr Hg Pb Hg Ca Pb, ×4, 31.74, +4.0
Ca Sr Sr Ca Eu Pb Hg Hg Hg Hg Pb Eu, ×4, 32.04, +3.6
Sr Eu Ca Pb Hg Hg Ca Pb Eu Sr Hg Hg, ×4, 32.05, +3.9
Hg Hg Sr Ca Eu Ca Hg Eu Hg Sr Pb Pb, ×4, 32.05, +3.9
Ca Sr Pb Eu Hg Eu Hg Sr Hg Pb Ca Hg, ×4, 32.10, +3.0
Ca Sr Hg Hg Pb Pb Ca Hg Eu Hg Eu Sr, ×4, 32.09, +3.9
Ca Pb Hg Hg Hg Ca Eu Eu Pb Sr Sr Hg, ×4, 32.14, +3.8
Hg Hg Eu Pb Sr Hg Ca Sr Pb Eu Hg Ca, ×4, 32.01, +3.9
Ca Sr Hg Hg Eu Pb Ca Hg Sr Hg Pb Eu, ×4, 32.05, +3.4
Ca Pb Sr Ca Pb Eu Hg Hg Hg Hg Eu Sr, ×4, 31.99, +3.9
Ca Sr Sr Eu Ca Eu Hg Hg Hg Hg Pb Pb, ×4, 32.12, +4.0
Ca Eu Sr Hg Hg Hg Pb Hg Pb Ca Eu Sr, ×4, 32.10, +3.5
Hg Hg Eu Pb Ca Ca Hg Pb Hg Sr Sr Eu, ×4, 32.07, +3.8
Hg Hg Pb Ca Sr Eu Hg Sr Hg Ca Eu Pb, ×4, 31.71, +3.6
Hg Hg Sr Ca Eu Pb Hg Pb Hg Ca Sr Eu, ×4, 31.72, +3.5
Hg Hg Eu Pb Pb Eu Hg Ca Hg Sr Sr Ca, ×4, 32.02, +4.0
Ca Ca Sr Eu Sr Eu Hg Hg Hg Hg Pb Pb, ×4, 32.09, +3.3
Ca Eu Hg Hg Pb Eu Pb Hg Ca Hg Sr Sr, ×4, 31.75, +3.9
Sr Ca Pb Pb Hg Hg Eu Ca Sr Eu Hg Hg, ×4, 32.07, +3.8
Ca Ca Sr Pb Pb Eu Hg Hg Hg Hg Eu Sr, ×4, 31.99, +3.6
Sr Ca Pb Eu Eu Ca Hg Hg Hg Hg Sr Pb, ×4, 32.01, +4.0
Eu Eu Pb Ca Hg Hg Ca Sr Sr Pb Hg Hg, ×4, 32.05, +4.0
Ca Sr Hg Hg Pb Sr Pb Hg Ca Hg Eu Eu, ×4, 31.79, +3.4
Hg Hg Sr Ca Pb Pb Hg Ca Hg Sr Eu Eu, ×4, 31.69, +3.9
Eu Sr Ca Ca Hg Hg Eu Hg Pb Sr Hg Pb, ×4, 31.70, +3.8
Eu Ca Pb Sr Hg Hg Ca Eu Sr Pb Hg Hg, ×4, 31.74, +4.0
Hg Hg Sr Ca Pb Pb Hg Sr Hg Ca Eu Eu, ×4, 32.05, +2.7
Ca Ca Pb Sr Eu Eu Hg Hg Hg Hg Sr Pb, ×4, 31.98, +3.5
Hg Hg Pb Ca Eu Pb Hg Sr Hg Ca Sr Eu, ×4, 31.79, +3.5
Hg Hg Eu Sr Ca Pb Hg Ca Hg Sr Pb Eu, ×4, 32.06, +3.6
Pb Eu Hg Hg Hg Pb Sr Ca Eu Ca Sr Hg, ×4, 31.98, +3.5
Hg Hg Sr Ca Eu Eu Hg Sr Hg Ca Pb Pb, ×4, 31.66, +3.2
Ca Eu Hg Hg Ca Sr Sr Hg Pb Hg Eu Pb, ×4, 31.80, +4.0
Eu Pb Hg Hg Ca Eu Sr Hg Pb Hg Ca Sr, ×4, 31.68, +3.7
Sr Sr Hg Hg Ca Eu Eu Hg Ca Hg Pb Pb, ×4, 32.08, +3.8
Ca Sr Hg Hg Eu Sr Eu Hg Pb Hg Ca Pb, ×4, 31.75, +4.0
Pb Eu Ca Eu Ca Hg Pb Hg Sr Hg Hg Sr, ×4, 32.11, +2.9
Hg Hg Pb Sr Ca Hg Ca Sr Eu Eu Hg Pb, ×4, 32.06, +3.7
Pb Ca Hg Hg Eu Eu Pb Hg Sr Hg Sr Ca, ×4, 32.03, +3.6
Ca Sr Hg Hg Pb Pb Ca Hg Eu Hg Sr Eu, ×4, 32.09, +3.8
Hg Hg Pb Eu Ca Pb Hg Sr Hg Sr Ca Eu, ×4, 31.80, +4.0
Ca Ca Eu Sr Eu Sr Hg Hg Hg Hg Pb Pb, ×4, 32.09, +3.1
Ca Pb Sr Ca Eu Eu Hg Hg Hg Hg Sr Pb, ×4, 32.02, +3.8
Hg Hg Sr Pb Pb Ca Hg Sr Hg Eu Eu Ca, ×4, 31.78, +4.0
Hg Eu Pb Pb Hg Hg Hg Eu Ca Sr Ca Sr, ×4, 32.11, +2.7
Ca Pb Sr Ca Eu Eu Hg Hg Hg Hg Pb Sr, ×4, 32.02, +3.2
Ca Sr Sr Ca Eu Eu Hg Hg Hg Hg Pb Pb, C2, ×2, 32.09, +2.2
Eu Pb Hg Hg Hg Sr Sr Ca Pb Ca Eu Hg, ×4, 32.10, +3.1
Hg Hg Ca Sr Pb Eu Hg Ca Hg Sr Eu Pb, ×4, 31.68, +3.2
Eu Ca Sr Ca Pb Pb Hg Hg Hg Hg Sr Eu, ×4, 32.12, +3.1
Ca Eu Sr Sr Eu Ca Hg Hg Hg Hg Pb Pb, ×4, 32.12, +3.8
Hg Hg Ca Sr Eu Pb Hg Ca Hg Sr Pb Eu, ×4, 31.67, +3.2
Hg Hg Eu Eu Sr Sr Hg Ca Hg Pb Pb Ca, ×4, 32.03, +3.8
Hg Hg Ca Sr Pb Pb Hg Ca Hg Eu Eu Sr, ×4, 31.68, +3.7

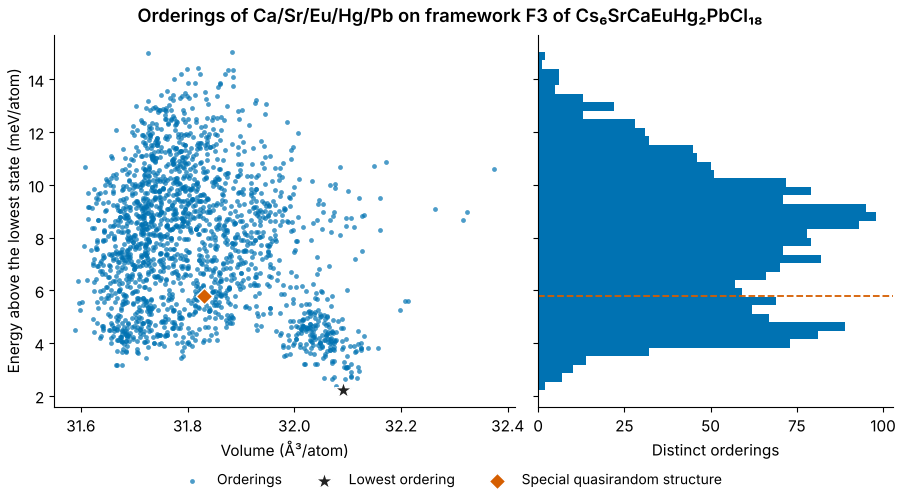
A sample of 1,927 orderings of Ca/Sr/Eu/Hg/Pb in the 60-atom cell of framework F3, weighted towards low energies, lies from +2.2 to +15.1 meV/atom once relaxed. The special quasirandom structure lies at +5.8.
